# Powder patterns and thermal motion: LiAgH2O2, polymorph S2

DFT here is VASP in r²SCAN+rVV10.

The nominal charges in LiAgH2O2 are Li +1, Ag +1, H +1 and O -2.

The phonons here are calculated in the learned interatomic potential that was used for the structure search.

A powder pattern is how a laboratory would recognise the phase. The lines' places follow from the cell by Bragg's law, λ = 2d sin θ, and their strengths from the structure factor F = Σ f·exp(−2π² g·U·g)·exp(2πi g·r), summed over the atoms. Here g is the reciprocal vector of length 1/d, r an atom's place, U its tensor of mean square displacements, and f its scattering strength. For X-rays f starts at the atomic number and falls with sin θ/λ, and for neutrons it's a fixed length, which doesn't grow with the atomic number. Both come from standard tables for neutral, natural atoms. The wavelength is set to λ = 1.5406 Å (copper Kα₁) throughout.

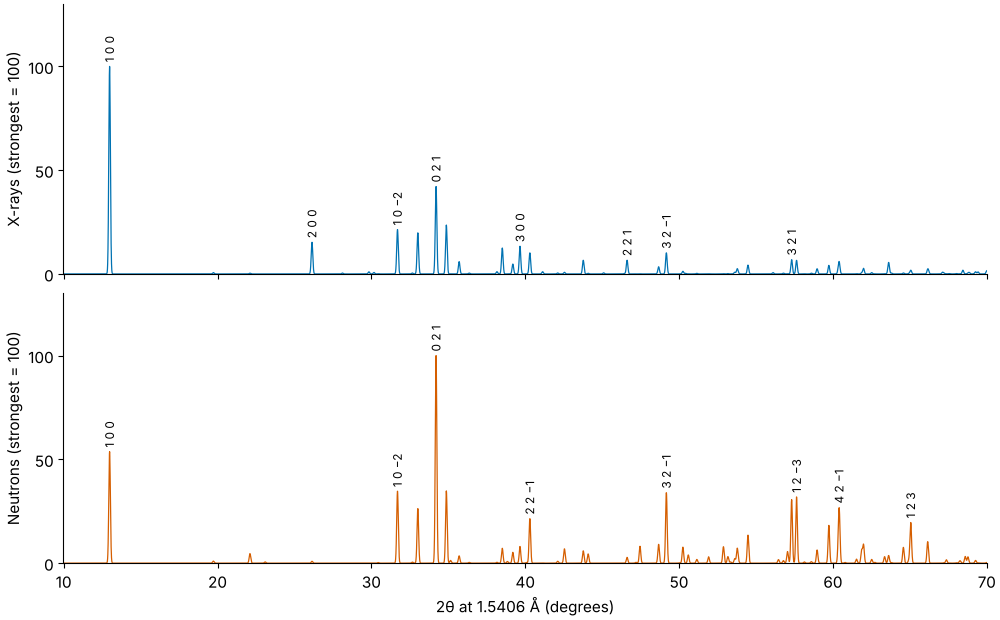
The calculated powder pattern of S2, for X-rays (top) and neutrons (bottom). Lines are given a full width of 0.12°, and some strong peaks are labelled, in the conventional cell of S2, by the reflection that adds the most at their top.

## Polymorph S2

DFT's static cell, in P2_1/c, has a = 7.105, b = 5.868 and c = 5.561 Å, with α = 90.0°, β = 107.3° and γ = 90.0°. The thermal strain comes from the learned potential's phonons in twelve strained cells. To first order it is the elastic compliance times Σ E·γ/V, where E is a mode's energy with its zero-point part, γ its Grüneisen tensor and V the volume. At 300 K that gives 0.35%, 1.97% and 2.03% along a, b and c. The cell then has a = 7.130, b = 5.984 and c = 5.674 Å, with α = 90.0°, β = 107.2° and γ = 90.0°, which is 4.5% larger in volume. The fractional coordinates are left as DFT's.

### Thermal motion

An atom of mass m has U = Σ E·e·e*/(m·ω²), averaged over the mesh's wave vectors and summed over the branches, where E is a mode's energy with its zero-point part and e the atom's part of its eigenvector. These come from the learned potential's harmonic phonons, on a mesh of 10×8×8. A finite mesh misses a little of the longest waves' motion. At 300 K the distinct sites have the following, in Å², with B = 8π²U for the mean.

| Element and Wyckoff letter | x | y | z | Least U | Middle | Greatest | Mean U | B |
| --- | --- | --- | --- | --- | --- | --- | --- | --- |
| H e | 0.3287 | 0.4348 | 0.6511 | 0.0200 | 0.0309 | 0.0563 | 0.0357 | 2.82 |
| H e | 0.3107 | 0.0755 | 0.8049 | 0.0189 | 0.0258 | 0.0317 | 0.0255 | 2.01 |
| Li e | 0.3868 | 0.6606 | 0.0304 | 0.0136 | 0.0150 | 0.0183 | 0.0157 | 1.24 |
| O e | 0.7116 | 0.0890 | 0.1865 | 0.0113 | 0.0132 | 0.0206 | 0.0150 | 1.19 |
| O e | 0.3265 | 0.1147 | 0.3170 | 0.0108 | 0.0144 | 0.0177 | 0.0143 | 1.13 |
| Ag e | 0.9812 | 0.6139 | 0.2375 | 0.0101 | 0.0129 | 0.0208 | 0.0146 | 1.15 |

| T (K) | Mean U of H | Mean U of Li | Mean U of O | Mean U of Ag |
| --- | --- | --- | --- | --- |
| 0 | 0.0186 | 0.0069 | 0.0044 | 0.0021 |
| 100 | 0.0209 | 0.0085 | 0.0065 | 0.0052 |
| 200 | 0.0253 | 0.0118 | 0.0104 | 0.0098 |
| 300 | 0.0306 | 0.0157 | 0.0147 | 0.0146 |
| 400 | 0.0365 | 0.0199 | 0.0191 | 0.0194 |
| 600 | 0.0493 | 0.0286 | 0.0281 | 0.0290 |
| 900 | 0.0697 | 0.0422 | 0.0419 | 0.0434 |

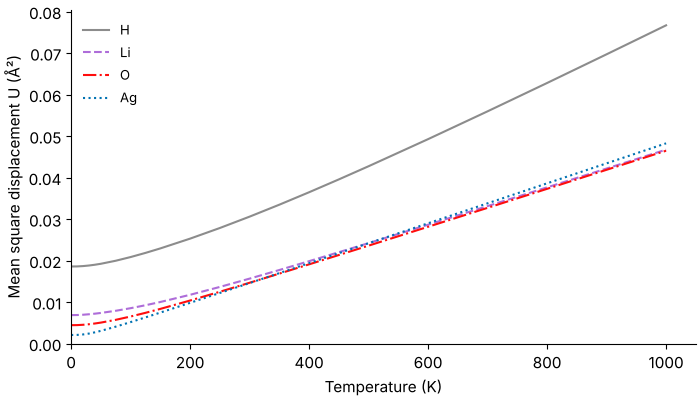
The harmonic mean square displacement along one direction in S2, averaged over directions and over each element's atoms. What remains at 0 K is zero-point motion.

### The strongest X-ray line, worked through

For 1 0 0, d = 6.8124 Å, so 2θ = 12.99° and sin θ/λ = 0.0734 per Å. Each element's sum is over its atoms in the calculated cell of 24, and holds their phases and thermal factors.

| Element | f (electrons) | Sum, real part | Imaginary part |
| --- | --- | --- | --- |
| H | 0.92 | −3.345 | 0.000 |
| Li | 2.47 | −3.012 | 0.000 |
| O | 7.58 | −2.793 | 0.000 |
| Ag | 45.24 | 3.955 | 0.000 |

Adding f times each sum gives |F| = 147.3 electrons. The line's strength is |F|² times the number of equivalent reflections, 2, times the Lorentz and polarisation factor (1 + cos²2θ)/(sin²θ·cos θ) = 153.5. Neutrons have the same form without the factor 1 + cos²2θ.

### Lines

From 2θ = 3.1° to 70°, 60 distinct reflections reach 1% of the strongest for X-rays or for neutrons. Reflections that overlap are listed apart.

| h k l | d (Å) | 2θ (°) | Equivalents | X-ray F (electrons) | X-ray strength (strongest = 100) | Neutron F (fm) | Neutron strength (strongest = 100) |
| --- | --- | --- | --- | --- | --- | --- | --- |
| 1 0 0 | 6.8124 | 12.99 | 2 | 147.3 | 100.0 | 25.4 | 53.7 |
| 0 1 1 | 4.0176 | 22.11 | 4 | 10.7 | 0.4 | 8.9 | 4.6 |
| 2 0 0 | 3.4062 | 26.14 | 2 | 118.3 | 15.3 | 6.5 | 0.9 |
| 0 2 0 | 2.9918 | 29.84 | 2 | 35.1 | 1.0 | 1.7 | 0.0 |
| 1 0 −2 | 2.8206 | 31.70 | 2 | 172.1 | 21.4 | 48.6 | 34.7 |
| 0 0 2 | 2.7107 | 33.02 | 2 | 173.1 | 19.8 | 43.9 | 26.3 |
| 0 2 1 | 2.6194 | 34.20 | 4 | 185.5 | 42.1 | 62.6 | 100.0 |
| 1 2 −1 | 2.5707 | 34.87 | 4 | 141.7 | 23.6 | 37.6 | 34.8 |
| 1 1 −2 | 2.5513 | 35.15 | 4 | 5.2 | 0.0 | 7.3 | 1.3 |
| 2 0 −2 | 2.5127 | 35.70 | 2 | 103.2 | 5.9 | 17.3 | 3.5 |
| 2 1 1 | 2.3564 | 38.16 | 4 | 33.5 | 1.1 | 4.5 | 0.4 |
| 1 2 1 | 2.3359 | 38.51 | 4 | 115.1 | 12.5 | 18.7 | 7.2 |
| 1 0 2 | 2.2966 | 39.19 | 2 | 102.6 | 4.8 | 22.9 | 5.2 |
| 3 0 0 | 2.2708 | 39.66 | 2 | 173.7 | 13.3 | 28.8 | 8.1 |
| 2 2 −1 | 2.2361 | 40.30 | 4 | 109.2 | 10.2 | 33.7 | 21.4 |
| 3 1 −1 | 2.1929 | 41.13 | 4 | 36.3 | 1.1 | 2.0 | 0.1 |
| 3 1 0 | 2.1231 | 42.55 | 4 | 32.5 | 0.8 | 20.1 | 6.9 |
| 3 0 −2 | 2.0665 | 43.77 | 2 | 136.3 | 6.6 | 27.0 | 5.9 |
| 1 2 −2 | 2.0523 | 44.09 | 4 | 21.3 | 0.3 | 16.6 | 4.4 |
| 2 2 1 | 1.9467 | 46.62 | 4 | 103.7 | 6.6 | 13.8 | 2.8 |
| 1 3 0 | 1.9142 | 47.46 | 4 | 10.6 | 0.1 | 23.9 | 8.1 |
| 2 0 2 | 1.8693 | 48.67 | 2 | 110.4 | 3.4 | 36.3 | 9.0 |
| 3 2 −1 | 1.8514 | 49.17 | 4 | 136.3 | 10.1 | 50.3 | 33.8 |
| 3 1 1 | 1.8143 | 50.25 | 4 | 49.5 | 1.3 | 24.4 | 7.7 |
| 1 1 −3 | 1.8025 | 50.60 | 4 | 12.0 | 0.1 | 17.6 | 3.9 |
| 2 1 2 | 1.7842 | 51.15 | 4 | 24.0 | 0.3 | 11.9 | 1.8 |
| 1 3 1 | 1.7597 | 51.92 | 4 | 12.2 | 0.1 | 15.8 | 3.1 |
| 0 1 3 | 1.7299 | 52.88 | 4 | 14.9 | 0.1 | 25.8 | 7.9 |
| 2 3 0 | 1.7212 | 53.17 | 4 | 19.5 | 0.2 | 16.4 | 3.2 |
| 4 1 −1 | 1.7079 | 53.62 | 4 | 42.4 | 0.8 | 13.7 | 2.2 |
| 4 0 0 | 1.7031 | 53.78 | 2 | 106.6 | 2.5 | 35.2 | 7.2 |
| 4 0 −2 | 1.6830 | 54.48 | 2 | 140.5 | 4.3 | 48.8 | 13.5 |
| 1 3 −2 | 1.6285 | 56.46 | 4 | 2.8 | 0.0 | 12.7 | 1.7 |
| 4 1 −2 | 1.6201 | 56.78 | 4 | 31.0 | 0.4 | 10.8 | 1.2 |
| 3 1 −3 | 1.6131 | 57.05 | 4 | 14.8 | 0.1 | 23.1 | 5.6 |
| 3 2 1 | 1.6062 | 57.31 | 4 | 133.3 | 6.8 | 54.1 | 30.5 |
| 1 2 −3 | 1.5981 | 57.63 | 4 | 131.5 | 6.6 | 55.5 | 31.9 |
| 2 2 −3 | 1.5650 | 58.97 | 4 | 83.1 | 2.5 | 25.2 | 6.3 |
| 0 2 3 | 1.5468 | 59.73 | 4 | 108.7 | 4.1 | 43.1 | 18.2 |
| 3 0 2 | 1.5323 | 60.36 | 2 | 119.8 | 2.5 | 41.5 | 8.3 |
| 4 2 −1 | 1.5310 | 60.41 | 4 | 114.2 | 4.5 | 47.5 | 21.7 |
| 1 3 2 | 1.5059 | 61.53 | 4 | 21.6 | 0.2 | 14.4 | 1.9 |
| 3 3 0 | 1.4986 | 61.87 | 4 | 39.6 | 0.5 | 25.6 | 6.1 |
| 0 4 0 | 1.4959 | 61.99 | 2 | 128.9 | 2.7 | 43.6 | 8.8 |
| 3 1 2 | 1.4844 | 62.52 | 4 | 44.8 | 0.6 | 14.0 | 1.8 |
| 4 2 −2 | 1.4668 | 63.36 | 4 | 17.9 | 0.1 | 18.7 | 3.1 |
| 3 2 −3 | 1.4616 | 63.61 | 4 | 101.2 | 3.1 | 16.0 | 2.3 |
| 1 4 0 | 1.4611 | 63.63 | 4 | 92.7 | 2.6 | 13.1 | 1.5 |
| 0 4 1 | 1.4420 | 64.58 | 4 | 39.7 | 0.5 | 29.5 | 7.6 |
| 3 3 −2 | 1.4351 | 64.93 | 4 | 21.7 | 0.1 | 11.2 | 1.1 |
| 1 4 −1 | 1.4337 | 65.00 | 4 | 32.6 | 0.3 | 11.6 | 1.2 |
| 4 1 −3 | 1.4327 | 65.05 | 4 | 23.3 | 0.2 | 32.2 | 8.9 |
| 1 2 3 | 1.4324 | 65.07 | 4 | 72.3 | 1.5 | 34.5 | 10.3 |
| 1 0 −4 | 1.4113 | 66.16 | 2 | 117.2 | 1.9 | 49.5 | 10.3 |
| 1 4 1 | 1.3888 | 67.37 | 4 | 18.6 | 0.1 | 14.0 | 1.6 |
| 2 4 0 | 1.3696 | 68.45 | 4 | 83.3 | 1.8 | 0.3 | 0.0 |
| 2 4 −1 | 1.3670 | 68.60 | 4 | 13.0 | 0.0 | 20.0 | 3.2 |
| 2 3 2 | 1.3639 | 68.77 | 4 | 32.2 | 0.3 | 18.7 | 2.8 |
| 0 0 4 | 1.3553 | 69.27 | 2 | 90.2 | 1.0 | 18.2 | 1.3 |
| 4 2 1 | 1.3430 | 70.00 | 4 | 78.3 | 1.5 | 6.2 | 0.3 |

## Limits

As a test, six supercells were drawn from the harmonic phonons' own distribution of displacements, with zero-point motion. This is the rms force that the harmonic constants miss in them, as a share of the whole, at the first of 100, 300 and 600 K where it passes 40%. A large share need not shift an element's mean frequency much.

| T (K) | All atoms of S2 | H | Li | O | Ag |
| --- | --- | --- | --- | --- | --- |
| 100 | 48% | 49% | 30% | 48% | 21% |

Texture, absorption, anomalous scattering and diffuse scattering are left out. In S2 48% of the rms force at 100 K isn't harmonic, so its values at that temperature and above are rough. No separate long-range electric term is added to the phonons, so the splitting of longitudinal from transverse optical modes is missing at Γ and rough near it. Ordinary hydrogen gives neutrons a large incoherent background, and the deuteride's strengths would differ.
